# Ideal strength: Ba5Eu2Se4O16, polymorph S1

The nominal charges in Ba5Eu2Se4O16 are Ba +2, Eu +3, Se +4 and O -2.

## Ideal strength of Ba5Eu2Se4O16, polymorph S1

The ideal strength is the highest stress that a perfect crystal bears before it gives way. A real one fails at its flaws far sooner, but the ideal strength sets the limit, and shows which bonds go first and whether shear or tension is the easier way to fail.

The settings and the unstrained structure are those of the elastic constants: VASP with plane waves up to 600 eV and r²SCAN+rVV10 with a Hubbard U of 6.7 eV on Eu's f shell (fitted to HSE06's gap), in a cell of 54 atoms with a 3×2×2 k-mesh. There is no spin–orbit coupling. The spins are in the lowest collinear order that fits this cell. A larger cell may hold a lower one. A load is applied in steps, each to the last one's relaxed cell. One strain is imposed, and the other five and the atoms relax until those stresses match the unstrained cell's, to forces under 10 meV/Å, or 20 after eight points. A relaxation starts from a guess in the open learned potential PET-OMat, where that stays near the start. That guess could break a bond too soon, so where the stress falls by over 3% straight after its highest, the step is done again without it. A load ends once its stress has fallen by about 2% from its highest, or after twelve steps or 1,200 core-hours, or at a step that doesn't settle. So only the first peak is found, which may be a slip or a change of structure rather than a fracture. The shear slides the most widely spaced planes along their shortest repeat, in one sense only. The cell keeps whatever symmetry the load leaves it, so a weaker way of failing that breaks that symmetry, or needs a larger cell, would be missed. The numbers of k-points and of points in the Fourier grids stay as they were, so along a stretch the k-mesh gets finer and the grids coarser.

For each point the listings have VASP's last cycle, its energy in eV and its stress, and then the largest force. The stress is in kbar, in the order xx, yy, zz, xy, yz, zx, and is positive in compression. In the tables it is multiplied by −0.1 and resolved on the load. It is the true stress, and the strain is the engineering one. Normal stresses first have the finite basis's offset taken off, which is 0.262 GPa, with tension positive, times the unstrained volume over the cell's own. The unstrained cell keeps a stress of -0.026 -0.026 -0.046 0.000 0.000 0.000 GPa, with tension positive and in the order xx, yy, zz, yz, xz, xy. Indices are the conventional cell's, and Cartesian directions refer to the frame that has x along a and y along b. The unstrained cell's last point was:

```
DAV:  16    -0.848722412694E+03    0.18025E-05   -0.87323E-07  5080   0.720E-03
   1 F= -.84872241E+03 E0= -.84872241E+03  d E =-.267170E-42  mag=    -0.0000
  in kB      -2.36259    -2.36169    -2.16304     0.00000     0.00000    -0.00431
```

Gaps are followed on the k-mesh alone, whose points are in the calculated cell's reciprocal vectors, so the true one may be smaller.

The levels, in eV, are:

```
on the mesh  k = 0.0000 0.0000 0.0000  spin 1  highest filled 3.5920  lowest empty 6.5892
on the mesh  k = 0.3333 0.5000 0.5000  spin 2  highest filled 3.1855  lowest empty 6.5529
```

The gap is 6.5529 − 3.5920 = 2.9609 eV.

### The shear on (0 0 −1) along [1 0 0]

In Cartesian axes the plane's normal is (0.00, 0.00, -1.00), and the side that it faces slides along (1.00, 0.00, 0.00). Each step adds a strain of 5.3% to the last cell.

Step 1:

```
point 1
DAV: 104    -0.848234456662E+03   -0.14491E-04   -0.43288E-06  5216   0.123E-02
   1 F= -.84823446E+03 E0= -.84823446E+03  d E =-.163743E-21  mag=     0.0022
  in kB       2.37433    -0.87936     7.04813     0.00000     0.00000    28.38970
  largest force 1187.1 meV/Å
point 2
DAV:  93    -0.848477455959E+03   -0.14903E-04   -0.13149E-05  6100   0.163E-02
   1 F= -.84847746E+03 E0= -.84847746E+03  d E =-.135108E-13  mag=     0.0001
  in kB      -3.00268    -3.48538    -1.05230     0.00000     0.00000    12.28967
  largest force 146.8 meV/Å
point 3
DAV:  43    -0.848492259105E+03   -0.74808E-06   -0.10578E-05  6730   0.110E-02
   1 F= -.84849226E+03 E0= -.84849226E+03  d E =-.702383E-37  mag=    -0.0000
  in kB      -2.25624    -2.46797    -2.23325     0.00000     0.00000    12.35964
  largest force 99.9 meV/Å
point 4
DAV:  17    -0.848499257984E+03   -0.24306E-05   -0.15277E-05  8680   0.126E-02
   1 F= -.84849926E+03 E0= -.84849926E+03  d E =-.454772E-42  mag=    -0.0000
  in kB      -2.18724    -2.05012    -2.15873     0.00000     0.00000    12.00669
  largest force 27.4 meV/Å
point 5
DAV:  17    -0.848499489789E+03    0.60558E-07   -0.24197E-06  6240   0.802E-03
   1 F= -.84849949E+03 E0= -.84849949E+03  d E =-.205950E-41  mag=    -0.0000
  in kB      -2.57845    -2.40311    -2.17192     0.00000     0.00000    12.08026
  largest force 11.6 meV/Å
point 6
DAV:  14    -0.848499680489E+03   -0.25312E-05   -0.79498E-07  5380   0.709E-03
   1 F= -.84849968E+03 E0= -.84849968E+03  d E =-.520127E-41  mag=    -0.0000
  in kB      -2.33150    -2.40680    -2.03865     0.00000     0.00000    12.09364
  largest force 4.1 meV/Å
```

The last point's cell, positions and forces are:

```
  volume of cell :      953.65
      direct lattice vectors                 reciprocal lattice vectors
     8.929351220 -0.000000000  0.006462387     0.111959216  0.000000000  0.042837959
    -0.000000000  9.127047405  0.000000000     0.000000000  0.109564458  0.000000000
    -4.475968289  0.000000000 11.698174069    -0.000061849 -0.000000000  0.085459761

 POSITION                                       TOTAL-FORCE (eV/Angst)
 -----------------------------------------------------------------------------------
     -1.86592      0.90051      5.84903        -0.002697      0.000395      0.000255
      2.63665      5.36188      5.97435        -0.000463     -0.000111     -0.000848
      1.81674      0.79836      5.73028         0.000463     -0.000111      0.000848
      6.31930      5.46403      5.85561         0.002697      0.000395     -0.000255
      6.64429      8.01315      3.52585         0.000377     -0.003500     -0.000123
      1.53148      2.94413      8.15085         0.001534     -0.000808      0.000226
      2.80496      3.00697      3.54766        -0.000503     -0.000981      0.001957
     -2.20682      7.97737      8.17581         0.001736     -0.001096     -0.000789
      2.92191      7.50766      3.55379        -0.001534     -0.000808     -0.000226
     -2.19091      3.44962      8.17878        -0.000377     -0.003500      0.000123
      6.66021      3.41384      3.52882        -0.001736     -0.001096      0.000789
      1.64843      7.57049      8.15698         0.000503     -0.000981     -0.001957
      3.94037      7.72300      9.40198        -0.000532      0.001796     -0.001764
      0.51301      3.15947      2.30266         0.000532      0.001796      0.001764
      3.87626      3.21633      9.26096        -0.003651      0.001649     -0.000759
      0.57713      7.77985      2.44368         0.003651      0.001649      0.000759
     -0.55338      7.98794     10.23046        -0.002047     -0.000460     -0.001727
      5.00676      3.42442      1.47418         0.002047     -0.000460      0.001727
     -0.59486      3.39205     10.29238         0.000620      0.001778     -0.002004
      5.04824      7.95557      1.41226        -0.000620      0.001778      0.002004
      6.55064      1.38033      1.90791         0.000864      0.003218     -0.001472
      1.94940      4.98714      9.73998         0.001654     -0.002691     -0.000189
      2.50399      0.42362      1.96465        -0.001654     -0.002691      0.000189
     -2.09726      5.94385      9.79672        -0.000864      0.003218      0.001472
      6.61686      5.95451      1.92482        -0.000789      0.002420     -0.000918
      2.04680      0.42475      9.81598        -0.001587     -0.001953      0.000012
      2.40659      4.98828      1.88865         0.001587     -0.001953     -0.000012
     -2.16348      1.39099      9.77981         0.000789      0.002420      0.000918
     -0.01779      7.28133      5.75910        -0.002193     -0.000396     -0.000321
      4.44876      8.10798      6.06107         0.001824      0.001436     -0.000250
      4.47117      2.71781      5.94554         0.002193     -0.000396      0.000321
      0.00462      3.54445      5.64357        -0.001824      0.001436      0.000250
     -2.21461      3.09059      9.86708         0.000104     -0.001173     -0.001381
      2.20714      7.87203      2.02027        -0.000493      0.002438      0.000171
      2.29459      7.86692      9.73704         0.001645      0.001284      0.001721
      6.63733      3.07285      1.83641        -0.000820     -0.001206      0.001195
      2.24624      3.30850      9.68437         0.000493      0.002438     -0.000171
      6.66799      7.65412      1.83756        -0.000104     -0.001173      0.001381
     -2.18395      7.63637      9.86823         0.000820     -0.001206     -0.001195
      2.15879      3.30339      1.96759        -0.001645      0.001284     -0.001721
      4.53154      5.49396      7.91357         0.000566      0.000961     -0.000652
     -0.07816      0.93044      3.79107        -0.000566      0.000961      0.000652
      4.60658      0.86531      7.98277         0.000676      0.000464     -0.001748
     -0.15320      5.42883      3.72187        -0.000676      0.000464      0.001748
     -0.00284      5.61398     11.68928         0.001810      0.000124      0.001512
      4.45622      1.05046      0.01536        -0.001810      0.000124     -0.001512
     -0.00375      5.36099      7.70918         0.000797      0.000443     -0.003461
      4.45714      0.79746      3.99546        -0.000797      0.000443      0.003461
     -0.00232      0.70478      7.78610         0.001333      0.000723     -0.000528
      4.45570      5.26831      3.91854        -0.001333      0.000723      0.000528
      2.22314      3.08511      5.86953         0.000833     -0.002369      0.001038
      2.23024      7.64864      5.83510        -0.000833     -0.002369     -0.001038
     -2.22997      3.15863      5.86388         0.000226     -0.002386      0.000211
      6.68336      7.72215      5.84076        -0.000226     -0.002386     -0.000211
 -----------------------------------------------------------------------------------
    total drift:                                0.000000      0.004065     -0.000012
```

The levels, in eV, are:

```
on the mesh  k = 0.0000 0.0000 0.5000  spin 1  highest filled 3.5626  lowest empty 6.5421
on the mesh  k = 0.3333 0.0000 0.0000  spin 2  highest filled 3.4131  lowest empty 6.4824
```

The gap is 6.4824 − 3.5626 = 2.9198 eV.

Step 2:

```
point 1
DAV:  54    -0.847648618465E+03    0.13975E-04   -0.29182E-05  7550   0.292E-02
   1 F= -.84764862E+03 E0= -.84764862E+03  d E =-.481974E-11  mag=     0.0003
  in kB       0.58910    -1.13399     6.85056     0.00000     0.00000    39.99295
  largest force 1123.9 meV/Å
point 2
DAV:  68    -0.847943482905E+03   -0.24347E-05   -0.20513E-06  6010   0.507E-03
   1 F= -.84794348E+03 E0= -.84794348E+03  d E =-.615699E-37  mag=     0.0000
  in kB      -1.64997    -1.93318     0.46474     0.00000     0.00000    22.30980
  largest force 135.5 meV/Å
point 3
DAV:  21    -0.847940855967E+03    0.11132E-05   -0.84800E-06  7970   0.107E-02
   1 F= -.84794086E+03 E0= -.84794086E+03  d E =-.110534E-35  mag=     0.0000
  in kB      -0.67741    -1.93863    -2.98423     0.00000     0.00000    20.12722
  largest force 146.7 meV/Å
point 4
DAV:  49    -0.847966145496E+03    0.26522E-06   -0.78630E-06  6580   0.107E-02
   1 F= -.84796615E+03 E0= -.84796615E+03  d E =-.139821E-36  mag=     0.0000
  in kB      -2.59244    -2.62977    -2.20506     0.00000     0.00000    21.56681
  largest force 52.7 meV/Å
point 5
DAV:  36    -0.847969478908E+03   -0.12709E-05   -0.12078E-05  7270   0.121E-02
   1 F= -.84796948E+03 E0= -.84796948E+03  d E =-.160439E-32  mag=     0.0000
  in kB      -2.42669    -1.93115    -2.43534     0.00000     0.00000    20.91537
  largest force 57.6 meV/Å
point 6
DAV:  20    -0.847972864848E+03   -0.23451E-05   -0.12896E-06  5570   0.700E-03
   1 F= -.84797286E+03 E0= -.84797286E+03  d E =-.493021E-35  mag=     0.0000
  in kB      -2.09869    -2.16220    -2.01049     0.00000     0.00000    20.86129
  largest force 20.2 meV/Å
point 7
DAV:  19    -0.847973427211E+03    0.24562E-05   -0.99083E-07  5420   0.669E-03
   1 F= -.84797343E+03 E0= -.84797343E+03  d E =-.130003E-35  mag=     0.0000
  in kB      -2.29512    -2.37685    -2.00670     0.00000     0.00000    20.82544
  largest force 21.9 meV/Å
point 8
DAV:  23    -0.847975320211E+03    0.22040E-05   -0.29766E-06  6100   0.681E-03
   1 F= -.84797532E+03 E0= -.84797532E+03  d E =-.649553E-35  mag=     0.0000
  in kB      -2.37358    -2.38222    -2.09967     0.00000     0.00000    20.79084
  largest force 6.9 meV/Å
```

The last point's cell, positions and forces are:

```
  volume of cell :      963.58
      direct lattice vectors                 reciprocal lattice vectors
     8.924534714 -0.000000000  0.006458914     0.112015740 -0.000000000  0.048248921
     0.000000000  9.120684213  0.000000000     0.000000000  0.109640897  0.000000000
    -5.097395796  0.000000000 11.834224437    -0.000061136  0.000000000  0.084474346

 POSITION                                       TOTAL-FORCE (eV/Angst)
 -----------------------------------------------------------------------------------
     -2.16723      0.91036      5.89099        -0.001626      0.000060     -0.001129
      2.30637      5.37868      5.98893        -0.003932     -0.000506     -0.005504
      1.52077      0.81834      5.85175         0.003932     -0.000506      0.005504
      5.99437      5.47071      5.94969         0.001626      0.000060      0.001129
      6.37639      7.97656      3.59557        -0.001301     -0.000554      0.001600
      1.15251      2.97975      8.22409         0.002836      0.002606     -0.000259
      2.52534      3.00766      3.61533        -0.003488      0.002364     -0.000542
     -2.57705      7.97757      8.23350         0.001985      0.001609     -0.001112
      2.67463      7.54010      3.61660        -0.002836      0.002606      0.000259
     -2.54925      3.41621      8.24511         0.001301     -0.000554     -0.001600
      6.40419      3.41723      3.60718        -0.001985      0.001609      0.001112
      1.30180      7.56800      8.22535         0.003488      0.002364      0.000542
      3.56293      7.74122      9.49722        -0.000568     -0.001465     -0.000498
      0.26421      3.18087      2.34347         0.000568     -0.001465      0.000498
      3.47739      3.27650      9.33219         0.001023      0.000495     -0.000167
      0.34975      7.83684      2.50849        -0.001023      0.000495      0.000167
     -0.94902      7.92892     10.29407         0.002625     -0.001074     -0.000335
      4.77616      3.36858      1.54662        -0.002625     -0.001074      0.000335
     -1.01532      3.30812     10.38866        -0.000786     -0.001908     -0.003876
      4.84246      7.86846      1.45202         0.000786     -0.001908      0.003876
      6.36021      1.36318      2.00545         0.001741     -0.003376      0.002229
      1.48987      4.98385      9.88435        -0.001318      0.002297      0.001518
      2.33727      0.42350      1.95633         0.001318      0.002297     -0.001518
     -2.53307      5.92352      9.83523        -0.001741     -0.003376     -0.002229
      6.46889      5.92598      1.98123         0.000609      0.002063      0.001262
      1.62651      0.41979      9.92029         0.001308      0.000496     -0.005244
      2.20063      4.98013      1.92039        -0.001308      0.000496      0.005244
     -2.64175      1.36564      9.85946        -0.000609      0.002063     -0.001262
     -0.33061      7.28950      5.82644         0.003244     -0.000202     -0.001385
      4.13152      8.11730      6.13065        -0.003121      0.000801     -0.000542
      4.15775      2.72916      6.01424        -0.003244     -0.000202      0.001385
     -0.30438      3.55696      5.71003         0.003121      0.000801      0.000542
     -2.63577      3.06867      9.92726         0.000469     -0.001968      0.004831
      1.97970      7.88084      2.06342         0.003171     -0.003646      0.001590
      1.91088      7.86335      9.82763        -0.004940     -0.002640     -0.001711
      6.41130      3.06073      1.92446         0.002511      0.006391      0.000573
      1.84744      3.32050      9.77726        -0.003171     -0.003646     -0.001590
      6.46291      7.62901      1.91343        -0.000469     -0.001968     -0.004831
     -2.58416      7.62107      9.91623        -0.002511      0.006391     -0.000573
      1.91626      3.30300      2.01305         0.004940     -0.002640      0.001711
      4.18049      5.51594      7.96286        -0.000022      0.000111      0.001835
     -0.35335      0.95560      3.87782         0.000022      0.000111     -0.001835
      4.19674      0.87400      8.03981         0.000028     -0.000402      0.001022
     -0.36960      5.43434      3.80087        -0.000028     -0.000402     -0.001022
     -0.59150      5.52950     11.80628         0.003805      0.000704     -0.000753
      4.41864      0.96916      0.03441        -0.003805      0.000704      0.000753
     -0.35629      5.38246      7.78593         0.000353     -0.001235     -0.000899
      4.18343      0.82212      4.05476        -0.000353     -0.001235      0.000899
     -0.33932      0.72419      7.88003         0.002186      0.000593      0.001024
      4.16645      5.28453      3.96065        -0.002186      0.000593     -0.001024
      1.91188      3.10445      5.94482        -0.001598     -0.001952     -0.005029
      1.91526      7.66480      5.89587         0.001598     -0.001952      0.005029
     -2.53988      3.16841      5.93522        -0.000280      0.000335      0.001240
      6.36702      7.72875      5.90546         0.000280      0.000335     -0.001240
 -----------------------------------------------------------------------------------
    total drift:                               -0.000002      0.007574      0.000004
```

The levels, in eV, are:

```
on the mesh  k = 0.0000 0.0000 0.5000  spin 1  highest filled 3.4734  lowest empty 6.4503
on the mesh  k = 0.3333 0.0000 0.5000  spin 2  highest filled 3.3165  lowest empty 6.4171
```

The gap is 6.4171 − 3.4734 = 2.9437 eV.

Step 3:

```
point 1
DAV:  67    -0.846752934795E+03    0.57993E-05   -0.31500E-05  6136   0.293E-02
   1 F= -.84675293E+03 E0= -.84675293E+03  d E =-.177904E-18  mag=    -0.0016
  in kB      -0.10979     3.50440     8.52842     0.00000     0.00000    48.28291
  largest force 1086.5 meV/Å
point 2
DAV: 129    -0.847213796167E+03   -0.62600E-06   -0.15188E-05  6210   0.223E-02
   1 F= -.84721380E+03 E0= -.84721380E+03  d E =-.384960E-11  mag=     0.0001
  in kB      -0.49842    -4.36241     0.11592     0.00000     0.00000    27.93271
  largest force 151.2 meV/Å
point 3
DAV:  42    -0.847327686428E+03   -0.19034E-05   -0.18772E-06  6110   0.667E-03
   1 F= -.84732769E+03 E0= -.84732769E+03  d E =-.260560E-31  mag=    -0.0000
  in kB      -2.34774    -3.04855    -1.36997     0.00000     0.00000    24.15565
  largest force 142.2 meV/Å
point 4
DAV:  20    -0.847401626108E+03    0.18235E-05   -0.33133E-06  7120   0.727E-03
   1 F= -.84740163E+03 E0= -.84740163E+03  d E =-.120902E-30  mag=    -0.0000
  in kB      -3.18050    -2.26245    -1.26781     0.00000     0.00000    19.80561
  largest force 195.4 meV/Å
point 5
DAV:  83    -0.847481640955E+03    0.46300E-06   -0.39919E-06  6290   0.773E-03
   1 F= -.84748164E+03 E0= -.84748164E+03  d E =-.559331E-33  mag=    -0.0000
  in kB      -3.73203    -3.41336    -2.91150     0.00000     0.00000    14.19386
  largest force 158.2 meV/Å
point 6
DAV:  30    -0.847495010660E+03   -0.43798E-06   -0.29073E-06  6640   0.661E-03
   1 F= -.84749501E+03 E0= -.84749501E+03  d E =-.142606E-26  mag=    -0.0000
  in kB      -3.07996    -2.71531    -2.56195     0.00000     0.00000    10.57153
  largest force 326.8 meV/Å
point 7
DAV:  86    -0.847514201096E+03    0.54241E-06   -0.24803E-06  6210   0.807E-03
   1 F= -.84751420E+03 E0= -.84751420E+03  d E =-.818113E-34  mag=     0.0000
  in kB      -2.28782    -2.14499    -1.83037     0.00000     0.00000    12.18427
  largest force 140.9 meV/Å
point 8
DAV:  28    -0.847518221376E+03    0.56625E-06   -0.77442E-06  7340   0.113E-02
   1 F= -.84751822E+03 E0= -.84751822E+03  d E =-.184455E-31  mag=    -0.0000
  in kB      -2.30330    -2.80458    -2.89732     0.00000     0.00000    12.96216
  largest force 139.1 meV/Å
point 9
DAV:  28    -0.847524346483E+03   -0.10809E-05   -0.67471E-06  6810   0.984E-03
   1 F= -.84752435E+03 E0= -.84752435E+03  d E =-.374867E-35  mag=    -0.0000
  in kB      -2.46202    -3.47725    -2.25926     0.00000     0.00000    12.70103
  largest force 64.9 meV/Å
point 10
DAV:  15    -0.847524777921E+03   -0.28707E-06   -0.57558E-06  7490   0.838E-03
   1 F= -.84752478E+03 E0= -.84752478E+03  d E =-.106392E-31  mag=    -0.0000
  in kB      -2.02704    -1.64696    -2.06061     0.00000     0.00000    12.36012
  largest force 97.7 meV/Å
point 11
DAV:  24    -0.847526393700E+03   -0.10957E-05   -0.69439E-07  5210   0.513E-03
   1 F= -.84752639E+03 E0= -.84752639E+03  d E =-.420067E-31  mag=    -0.0000
  in kB      -2.04904    -2.21580    -2.14320     0.00000     0.00000    12.14714
  largest force 72.2 meV/Å
point 12
DAV:  22    -0.847527414320E+03    0.18858E-05   -0.91078E-07  5280   0.683E-03
   1 F= -.84752741E+03 E0= -.84752741E+03  d E =-.373406E-31  mag=    -0.0000
  in kB      -2.64771    -3.19077    -2.43413     0.00000     0.00000    12.45007
  largest force 78.9 meV/Å
point 13
DAV:  18    -0.847528204956E+03   -0.14488E-05   -0.17134E-06  5970   0.697E-03
   1 F= -.84752820E+03 E0= -.84752820E+03  d E =-.257994E-32  mag=    -0.0000
  in kB      -2.17112    -2.09332    -1.97365     0.00000     0.00000    12.65937
  largest force 43.9 meV/Å
point 14
DAV:  19    -0.847529302030E+03    0.16379E-05   -0.87276E-07  5590   0.524E-03
   1 F= -.84752930E+03 E0= -.84752930E+03  d E =-.380283E-32  mag=    -0.0000
  in kB      -2.00512    -2.29184    -2.07620     0.00000     0.00000    12.39612
  largest force 44.8 meV/Å
point 15
DAV:  79    -0.847470874400E+03    0.82851E-05   -0.61629E-06  5700   0.180E-02
   1 F= -.84747087E+03 E0= -.84747087E+03  d E =-.747561E-32  mag=    -0.0011
  in kB      -2.80976    -1.76423    -2.84748     0.00000     0.00000    12.46453
  largest force 149.7 meV/Å
point 16
DAV:  35    -0.847481830397E+03    0.17843E-05   -0.17684E-06  5740   0.638E-03
   1 F= -.84748183E+03 E0= -.84748183E+03  d E =-.633449E-32  mag=    -0.0000
  in kB      -1.44622    -2.31779    -1.53847     0.00000     0.00000    12.60748
  largest force 30.2 meV/Å
point 17
DAV:  24    -0.847483383990E+03    0.21445E-05   -0.35974E-06  6370   0.702E-03
   1 F= -.84748338E+03 E0= -.84748338E+03  d E =-.767104E-28  mag=    -0.0000
  in kB      -2.19243    -2.23075    -1.88921     0.00000     0.00000    12.42508
  largest force 8.8 meV/Å
```

The last point's cell, positions and forces are:

```
  volume of cell :      996.57
      direct lattice vectors                 reciprocal lattice vectors
     8.939034298  0.000000000  0.006469418     0.111830889  0.000000000  0.052531316
     0.000000000  9.123032683 -0.000000000    -0.000000000  0.109612673  0.000000000
    -5.738321091 -0.000000000 12.215980775    -0.000059224  0.000000000  0.081832165

 POSITION                                       TOTAL-FORCE (eV/Angst)
 -----------------------------------------------------------------------------------
     -2.51848      0.89514      6.00077        -0.007928     -0.000619     -0.001161
      1.98721      5.37966      6.16125        -0.006227      0.001233     -0.004691
      1.21350      0.81814      6.06120         0.006227      0.001233      0.004691
      5.71920      5.45666      6.22168         0.007928     -0.000619      0.001161
      5.87305      7.76366      3.78379        -0.003817      0.000235      0.001187
      0.88437      3.04023      8.40378         0.002178     -0.000914     -0.002967
      2.27710      2.95241      3.80675        -0.002579      0.001675     -0.000158
     -2.77468      8.10673      8.44214        -0.001535      0.000441     -0.000280
      2.31634      7.60175      3.81867        -0.002178     -0.000914      0.002967
     -2.67234      3.20214      8.43866         0.003817      0.000235     -0.001187
      5.97539      3.54522      3.78031         0.001535      0.000441      0.000280
      0.92361      7.51393      8.41570         0.002579      0.001675      0.000158
      3.27759      7.60464      9.59700        -0.000863      0.000272      0.001482
     -0.07688      3.04312      2.62545         0.000863      0.000272     -0.001482
      3.19345      3.31865      9.56828         0.004622     -0.002848      0.005943
      0.00726      7.88016      2.65417        -0.004622     -0.002848     -0.005943
     -1.27339      8.10399     10.62781        -0.001090     -0.000662     -0.000899
      4.47410      3.54247      1.59464         0.001090     -0.000662      0.000899
     -1.35557      3.14598     10.73376        -0.000831      0.000117      0.002680
      4.55629      7.70750      1.48870         0.000831      0.000117     -0.002680
      5.82843      1.39814      2.29294        -0.000429     -0.000286      0.000178
      1.16729      4.98378     10.11750         0.002015      0.001844     -0.004638
      2.03342      0.42226      2.10495        -0.002015      0.001844      0.004638
     -2.62772      5.95966      9.92951         0.000429     -0.000286     -0.000178
      6.44874      5.99133      1.94288        -0.000362     -0.000755      0.001843
      1.55435      0.46650      9.82675         0.000741      0.000032     -0.000101
      1.64636      5.02802      2.39570        -0.000741      0.000032      0.000101
     -3.24803      1.42982     10.27957         0.000362     -0.000755     -0.001843
     -0.64570      7.30177      5.92257         0.001374     -0.003219      0.002048
      3.82623      8.06619      6.34202        -0.001908      0.003377      0.001516
      3.84642      2.74026      6.29988        -0.001374     -0.003219     -0.002048
     -0.62552      3.50468      5.88043         0.001908      0.003377     -0.001516
     -2.95207      3.09930     10.13698        -0.002337      0.000669     -0.000634
      1.64279      7.88507      2.24340         0.007882      0.000831     -0.003821
      1.65079      7.90143      9.94776        -0.000114     -0.000952     -0.003981
      6.02773      3.08331      2.12667        -0.001615     -0.000591     -0.002425
      1.55792      3.32355      9.97905        -0.007882      0.000831      0.003821
      6.15278      7.66082      2.08547         0.002337      0.000669      0.000634
     -2.82702      7.64483     10.09578         0.001615     -0.000591      0.002425
      1.54993      3.33991      2.27469         0.000114     -0.000952      0.003981
      3.86273      5.46871      8.09440        -0.001274     -0.000476      0.001237
     -0.66202      0.90719      4.12805         0.001274     -0.000476     -0.001237
      3.88233      0.88247      8.27157         0.000247     -0.000718     -0.000675
     -0.68161      5.44399      3.95088        -0.000247     -0.000718      0.000675
     -0.76124      5.50360     11.93049         0.000717      0.000321     -0.000636
      3.96195      0.94208      0.29196        -0.000717      0.000321      0.000636
     -0.65092      5.35318      7.89646        -0.000992      0.000091      0.000036
      3.85163      0.79166      4.32599         0.000992      0.000091     -0.000036
     -0.63886      0.82619      8.14674        -0.003079     -0.001626     -0.000719
      3.83957      5.38771      4.07571         0.003079     -0.001626      0.000719
      1.60973      3.10643      6.10719         0.001047      0.001791     -0.002249
      1.59098      7.66795      6.11526        -0.001047      0.001791      0.002249
      6.06938      3.16109      6.11050        -0.000015      0.000738     -0.000482
     -2.86866      7.72260      6.11195         0.000015      0.000738      0.000482
 -----------------------------------------------------------------------------------
    total drift:                               -0.000004      0.003032      0.000011
```

The levels, in eV, are:

```
on the mesh  k = 0.0000 0.0000 0.5000  spin 1  highest filled 3.2052  lowest empty 6.1787
on the mesh  k = 0.3333 0.0000 0.5000  spin 2  highest filled 3.0521  lowest empty 6.1514
```

The gap is 6.1514 − 3.2052 = 2.9462 eV.

The table follows the longest of each kind of bond that the unstrained crystal has, which are the contacts within 1.2 times an atom's nearest distance and under 1 Å longer than the sum of the covalent radii, or else under 1.1 times that sum, counting only a cation's distances to anions. Together, the steps are:

| strain (%) | stress (GPa) | energy (meV/atom) | volume (Å³/atom) | space group | gap on the mesh (eV) | cell's moment (μB) | largest atom's moment (μB) | longest Ba–O (Å) | longest Eu–O (Å) | longest Se–O (Å) |
| --- | --- | --- | --- | --- | --- | --- | --- | --- | --- | --- |
| 0.00 | 0.000 | 0.00 | 17.565 | P21 | 2.961 | 0.00 | 5.92 | 3.274 | 2.376 | 1.734 |
| 5.35 | 1.209 | 4.12 | 17.660 | P21 | 2.920 | 0.00 | 5.92 | 3.301 | 2.395 | 1.733 |
| 10.71 | 2.079 | 13.84 | 17.844 | P21 | 2.944 | 0.00 | 5.92 | 3.393 | 2.411 | 1.739 |
| 16.16 | 1.243 | 22.94 | 18.455 | P21 | 2.946 | 0.00 | 5.92 | 4.302 | 2.409 | 1.740 |

In the relaxed steps the other five stresses stay within 0.013 GPa of the unstrained cell's. The first step's rise in stress over its strain is 22.6 GPa, where the elastic tensor, calculated separately, gives 23.6 for a very small one. The work of a step is the mean of stress times volume at its two ends, times its logarithmic strain, summed over the components. Up to step 2 that comes to 13.1 meV per atom, against a rise in energy of 13.8.

The highest stress is 2.08 GPa, at step 2, so the peak lies at a strain between 5.3 and 16.2%. If the curve bends downwards, no step rises by more than the one before it, so the peak is at most 2 × 2.079 − 1.209 = 2.95 GPa. The strength is then 2.08 to 2.95 GPa. At step 3 the bond that has stretched most in proportion, which need not be the longest, is Ba–O, from 2.79 Å at rest to 4.30.

### All the loads

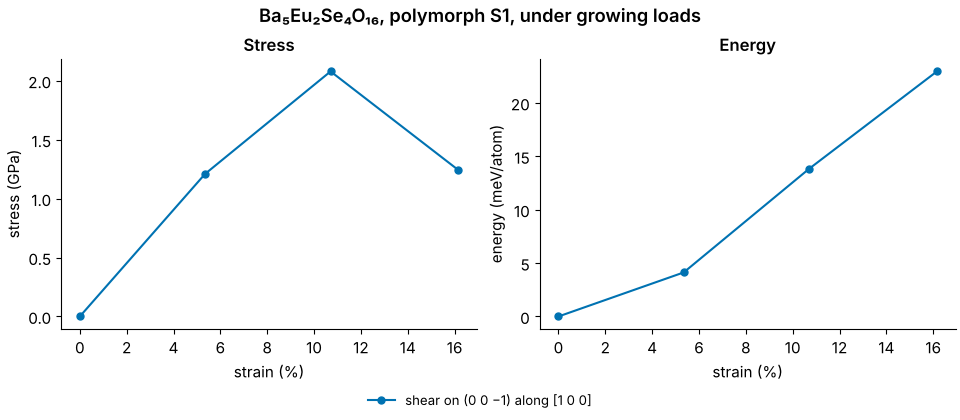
The stress (left) and the energy (right) of polymorph S1 along each load, with the other strains and the atoms relaxed at every step. A curve's peak, which lies near its highest point, is its ideal strength.

The first step of 1 further load did not finish. These strengths are for a perfect crystal at 0 K, with its symmetry kept, and along these loads alone. The weakest direction may be another, and vibrations and flaws would lower them all. Their ranges come from the steps' size alone, and leave out the k-mesh and the functional's error.
